# Photoelasticity: Cr2SnCl10, polymorph S2

The nominal charges in Cr2SnCl10 are Cr +3, Sn +4 and Cl -1.

The modes are from r²SCAN+rVV10 with a Hubbard U of 3.54 eV on Cr, and the response to a field from HSE06, in our DFT code. The log of the vibrations tells of the spins and the U.

A strain changes the refractive indices. The photoelastic tensor p is the slope of the inverse of ε∞ against the strain.

The relaxed cell was strained in each of the six ways, in both senses, with the atoms held at their fractional places. The stress in GPa, positive in tension, and the forces in eV/Å are from r²SCAN+rVV10 with a Hubbard U of 3.54 eV on Cr on a mesh of 3×3×3 k-points. ε∞ is from HSE06 on a mesh of 2×2×2. Shears are engineering strains, and tensors are listed as xx, yy, zz, yz, xz and xy. Our DFT code returned:

```
strain xx +1%
stress 0.8547 0.2044 0.3327 0.0000 -0.0274 0.0000
ε∞ 2.683624 3.102750 3.089423 0.000000 -0.122756 0.000000
Cl1 0.08054 -0.00065 0.04118
Cl2 -0.07533 -0.00140 -0.03925
Cl3 -0.08054 0.00065 -0.04118
Cl4 0.07533 0.00140 0.03925
Cl5 -0.00766 0.01350 -0.01051
Cl6 0.07095 0.01521 -0.08585
Cl7 -0.00766 -0.01350 -0.01051
Cl8 -0.29099 0.02920 -0.07233
Cl9 0.00766 -0.01350 0.01051
Cl10 -0.29099 -0.02920 -0.07233
Cl11 -0.01737 -0.02999 -0.01922
Cl12 0.07095 -0.01521 -0.08585
Cl13 0.12520 -0.03203 -0.03257
Cl14 -0.12909 -0.02866 0.02743
Cl15 -0.12520 0.03203 0.03257
Cl16 0.12909 0.02866 -0.02743
Cl17 0.12570 -0.03178 -0.02619
Cl18 -0.12747 -0.02865 0.02578
Cl19 -0.12570 0.03178 0.02619
Cl20 0.12747 0.02865 -0.02578
Cl21 0.08054 0.00065 0.04118
Cl22 -0.07533 0.00140 -0.03925
Cl23 -0.08054 -0.00065 -0.04118
Cl24 0.07533 -0.00140 0.03925
Cl25 0.01737 0.02999 0.01922
Cl26 0.29099 0.02920 0.07233
Cl27 0.00766 0.01350 0.01051
Cl28 -0.07095 0.01521 0.08585
Cl29 0.01737 -0.02999 0.01922
Cl30 -0.01737 0.02999 -0.01922
Cl31 -0.07095 -0.01521 0.08585
Cl32 0.29099 -0.02920 0.07233
Cl33 0.12909 -0.02866 -0.02743
Cl34 -0.12520 -0.03203 0.03257
Cl35 -0.12909 0.02866 0.02743
Cl36 0.12520 0.03203 -0.03257
Cl37 0.12747 -0.02865 -0.02578
Cl38 -0.12570 -0.03178 0.02619
Cl39 -0.12747 0.02865 0.02578
Cl40 0.12570 0.03178 -0.02619
Cr1 -0.00013 0.00788 0.00069
Cr2 0.00000 -0.00633 0.00000
Cr3 -0.00013 -0.00788 0.00069
Cr4 0.00000 0.00633 0.00000
Cr5 0.00013 0.00788 -0.00069
Cr6 0.00000 -0.00557 0.00000
Cr7 0.00013 -0.00788 -0.00069
Cr8 0.00000 0.00557 0.00000
Sn1 0.19489 0.02639 0.13138
Sn2 0.19489 -0.02639 0.13138
Sn3 -0.19489 -0.02639 -0.13138
Sn4 -0.19489 0.02639 -0.13138

strain xx -1%
stress -0.9034 -0.2201 -0.3589 0.0000 0.0330 0.0000
ε∞ 2.696075 3.129664 3.116363 0.000000 -0.120247 0.000000
Cl1 -0.08431 0.00032 -0.04199
Cl2 0.07866 0.00062 0.04028
Cl3 0.08431 -0.00032 0.04199
Cl4 -0.07866 -0.00062 -0.04028
Cl5 0.00778 -0.01306 0.01020
Cl6 -0.06934 -0.01430 0.08892
Cl7 0.00778 0.01306 0.01020
Cl8 0.32193 -0.03288 0.08104
Cl9 -0.00778 0.01306 -0.01020
Cl10 0.32193 0.03288 0.08104
Cl11 0.01645 0.03173 0.02030
Cl12 -0.06934 0.01430 0.08892
Cl13 -0.12907 0.03203 0.03721
Cl14 0.13488 0.02982 -0.02981
Cl15 0.12907 -0.03203 -0.03721
Cl16 -0.13488 -0.02982 0.02981
Cl17 -0.13108 0.03266 0.02963
Cl18 0.13161 0.02915 -0.02976
Cl19 0.13108 -0.03266 -0.02963
Cl20 -0.13161 -0.02915 0.02976
Cl21 -0.08431 -0.00032 -0.04199
Cl22 0.07866 -0.00062 0.04028
Cl23 0.08431 0.00032 0.04199
Cl24 -0.07866 0.00062 -0.04028
Cl25 -0.01645 -0.03173 -0.02030
Cl26 -0.32193 -0.03288 -0.08104
Cl27 -0.00778 -0.01306 -0.01020
Cl28 0.06934 -0.01430 -0.08892
Cl29 -0.01645 0.03173 -0.02030
Cl30 0.01645 -0.03173 0.02030
Cl31 0.06934 0.01430 -0.08892
Cl32 -0.32193 0.03288 -0.08104
Cl33 -0.13488 0.02982 0.02981
Cl34 0.12907 0.03203 -0.03721
Cl35 0.13488 -0.02982 -0.02981
Cl36 -0.12907 -0.03203 0.03721
Cl37 -0.13161 0.02915 0.02976
Cl38 0.13108 0.03266 -0.02963
Cl39 0.13161 -0.02915 -0.02976
Cl40 -0.13108 -0.03266 0.02963
Cr1 0.00219 -0.00724 -0.00246
Cr2 0.00000 0.00310 0.00000
Cr3 0.00219 0.00724 -0.00246
Cr4 0.00000 -0.00310 0.00000
Cr5 -0.00219 -0.00724 0.00246
Cr6 0.00000 0.00355 0.00000
Cr7 -0.00219 0.00724 0.00246
Cr8 0.00000 -0.00355 0.00000
Sn1 -0.22424 -0.03118 -0.14102
Sn2 -0.22424 0.03118 -0.14102
Sn3 0.22424 0.03118 0.14102
Sn4 0.22424 -0.03118 0.14102

strain yy +1%
stress 0.2094 0.8992 0.3423 0.0000 0.1259 0.0000
ε∞ 2.679669 3.118278 3.089469 0.000000 -0.120545 0.000000
Cl1 0.06109 0.00138 0.06411
Cl2 -0.05986 0.00160 -0.06401
Cl3 -0.06109 -0.00138 -0.06411
Cl4 0.05986 -0.00160 0.06401
Cl5 -0.01681 0.17519 -0.11554
Cl6 0.00732 0.00788 -0.01707
Cl7 -0.01681 -0.17519 -0.11554
Cl8 -0.01110 0.00339 -0.00272
Cl9 0.01681 -0.17519 0.11554
Cl10 -0.01110 -0.00339 -0.00272
Cl11 -0.06120 -0.20691 -0.09899
Cl12 0.00732 -0.00788 -0.01707
Cl13 0.03986 -0.06869 0.02634
Cl14 -0.03902 -0.06352 -0.02575
Cl15 -0.03986 0.06869 -0.02634
Cl16 0.03902 0.06352 0.02575
Cl17 0.04059 -0.06651 0.02617
Cl18 -0.04231 -0.06578 -0.02575
Cl19 -0.04059 0.06651 -0.02617
Cl20 0.04231 0.06578 0.02575
Cl21 0.06109 -0.00138 0.06411
Cl22 -0.05986 -0.00160 -0.06401
Cl23 -0.06109 0.00138 -0.06411
Cl24 0.05986 0.00160 0.06401
Cl25 0.06120 0.20691 0.09899
Cl26 0.01110 0.00339 0.00272
Cl27 0.01681 0.17519 0.11554
Cl28 -0.00732 0.00788 0.01707
Cl29 0.06120 -0.20691 0.09899
Cl30 -0.06120 0.20691 -0.09899
Cl31 -0.00732 -0.00788 0.01707
Cl32 0.01110 -0.00339 0.00272
Cl33 0.03902 -0.06352 0.02575
Cl34 -0.03986 -0.06869 -0.02634
Cl35 -0.03902 0.06352 -0.02575
Cl36 0.03986 0.06869 0.02634
Cl37 0.04231 -0.06578 0.02575
Cl38 -0.04059 -0.06651 -0.02617
Cl39 -0.04231 0.06578 -0.02575
Cl40 0.04059 0.06651 0.02617
Cr1 0.00016 -0.04244 -0.00211
Cr2 0.00000 0.04366 0.00000
Cr3 0.00016 0.04244 -0.00211
Cr4 0.00000 -0.04366 0.00000
Cr5 -0.00016 -0.04244 0.00211
Cr6 0.00000 0.04382 0.00000
Cr7 -0.00016 0.04244 0.00211
Cr8 0.00000 -0.04382 0.00000
Sn1 -0.07274 0.03190 -0.18801
Sn2 -0.07274 -0.03190 -0.18801
Sn3 0.07274 -0.03190 0.18801
Sn4 0.07274 0.03190 0.18801

strain yy -1%
stress -0.2150 -0.9631 -0.3710 0.0000 -0.1399 0.0000
ε∞ 2.699661 3.114996 3.116185 0.000000 -0.122180 0.000000
Cl1 -0.06735 -0.00168 -0.06857
Cl2 0.06618 -0.00273 0.06902
Cl3 0.06735 0.00168 0.06857
Cl4 -0.06618 0.00273 -0.06902
Cl5 0.01839 -0.18452 0.12451
Cl6 -0.00515 -0.00668 0.01709
Cl7 0.01839 0.18452 0.12451
Cl8 0.01446 -0.00358 0.00220
Cl9 -0.01839 0.18452 -0.12451
Cl10 0.01446 0.00358 0.00220
Cl11 0.06671 0.22206 0.10878
Cl12 -0.00515 0.00668 0.01709
Cl13 -0.04056 0.07156 -0.02864
Cl14 0.04124 0.06753 0.02992
Cl15 0.04056 -0.07156 0.02864
Cl16 -0.04124 -0.06753 -0.02992
Cl17 -0.04293 0.06988 -0.02924
Cl18 0.04327 0.06918 0.02800
Cl19 0.04293 -0.06988 0.02924
Cl20 -0.04327 -0.06918 -0.02800
Cl21 -0.06735 0.00168 -0.06857
Cl22 0.06618 0.00273 0.06902
Cl23 0.06735 -0.00168 0.06857
Cl24 -0.06618 -0.00273 -0.06902
Cl25 -0.06671 -0.22206 -0.10878
Cl26 -0.01446 -0.00358 -0.00220
Cl27 -0.01839 -0.18452 -0.12451
Cl28 0.00515 -0.00668 -0.01709
Cl29 -0.06671 0.22206 -0.10878
Cl30 0.06671 -0.22206 0.10878
Cl31 0.00515 0.00668 -0.01709
Cl32 -0.01446 0.00358 -0.00220
Cl33 -0.04124 0.06753 -0.02992
Cl34 0.04056 0.07156 0.02864
Cl35 0.04124 -0.06753 0.02992
Cl36 -0.04056 -0.07156 -0.02864
Cl37 -0.04327 0.06918 -0.02800
Cl38 0.04293 0.06988 0.02924
Cl39 0.04327 -0.06918 0.02800
Cl40 -0.04293 -0.06988 -0.02924
Cr1 0.00188 0.04669 0.00047
Cr2 0.00000 -0.05008 0.00000
Cr3 0.00188 -0.04669 0.00047
Cr4 0.00000 0.05008 0.00000
Cr5 -0.00188 0.04669 -0.00047
Cr6 0.00000 -0.04921 0.00000
Cr7 -0.00188 -0.04669 -0.00047
Cr8 0.00000 0.04921 0.00000
Sn1 0.07706 -0.03791 0.20730
Sn2 0.07706 0.03791 0.20730
Sn3 -0.07706 0.03791 -0.20730
Sn4 -0.07706 -0.03791 -0.20730

strain zz +1%
stress 0.3372 0.3434 0.7718 0.0000 -0.1130 0.0000
ε∞ 2.679434 3.102290 3.103909 0.000000 -0.121280 0.000000
Cl1 0.04413 0.00055 0.08485
Cl2 -0.04336 -0.00305 -0.08550
Cl3 -0.04413 -0.00055 -0.08485
Cl4 0.04336 0.00305 0.08550
Cl5 -0.00846 0.09734 -0.09159
Cl6 0.12087 0.03355 -0.19938
Cl7 -0.00846 -0.09734 -0.09159
Cl8 -0.02775 0.00405 -0.01737
Cl9 0.00846 -0.09734 0.09159
Cl10 -0.02775 -0.00405 -0.01737
Cl11 -0.02101 -0.06383 -0.04662
Cl12 0.12087 -0.03355 -0.19938
Cl13 0.06066 -0.02906 -0.01441
Cl14 -0.05860 -0.02633 0.01328
Cl15 -0.06066 0.02906 0.01441
Cl16 0.05860 0.02633 -0.01328
Cl17 0.06426 -0.02806 -0.01365
Cl18 -0.06131 -0.02638 0.01362
Cl19 -0.06426 0.02806 0.01365
Cl20 0.06131 0.02638 -0.01362
Cl21 0.04413 -0.00055 0.08485
Cl22 -0.04336 0.00305 -0.08550
Cl23 -0.04413 0.00055 -0.08485
Cl24 0.04336 -0.00305 0.08550
Cl25 0.02101 0.06383 0.04662
Cl26 0.02775 0.00405 0.01737
Cl27 0.00846 0.09734 0.09159
Cl28 -0.12087 0.03355 0.19938
Cl29 0.02101 -0.06383 0.04662
Cl30 -0.02101 0.06383 -0.04662
Cl31 -0.12087 -0.03355 0.19938
Cl32 0.02775 -0.00405 0.01737
Cl33 0.05860 -0.02633 -0.01328
Cl34 -0.06066 -0.02906 0.01441
Cl35 -0.05860 0.02633 0.01328
Cl36 0.06066 0.02906 -0.01441
Cl37 0.06131 -0.02638 -0.01362
Cl38 -0.06426 -0.02806 0.01365
Cl39 -0.06131 0.02638 0.01362
Cl40 0.06426 0.02806 -0.01365
Cr1 0.00063 0.03725 0.00103
Cr2 0.00000 -0.04152 0.00000
Cr3 0.00063 -0.03725 0.00103
Cr4 0.00000 0.04152 0.00000
Cr5 -0.00063 0.03725 -0.00103
Cr6 0.00000 -0.03817 0.00000
Cr7 -0.00063 -0.03725 -0.00103
Cr8 0.00000 0.03817 0.00000
Sn1 -0.11762 -0.05803 0.06960
Sn2 -0.11762 0.05803 0.06960
Sn3 0.11762 0.05803 -0.06960
Sn4 0.11762 -0.05803 -0.06960

strain zz -1%
stress -0.3543 -0.3698 -0.8094 0.0000 0.1285 0.0000
ε∞ 2.700064 3.130312 3.102139 0.000000 -0.121749 0.000000
Cl1 -0.04715 -0.00093 -0.08619
Cl2 0.04653 0.00242 0.08744
Cl3 0.04715 0.00093 0.08619
Cl4 -0.04653 -0.00242 -0.08744
Cl5 0.00913 -0.10098 0.09297
Cl6 -0.12903 -0.03503 0.21130
Cl7 0.00913 0.10098 0.09297
Cl8 0.03080 -0.00406 0.01799
Cl9 -0.00913 0.10098 -0.09297
Cl10 0.03080 0.00406 0.01799
Cl11 0.02102 0.06639 0.04759
Cl12 -0.12903 0.03503 0.21130
Cl13 -0.06317 0.02952 0.01575
Cl14 0.06244 0.02824 -0.01231
Cl15 0.06317 -0.02952 -0.01575
Cl16 -0.06244 -0.02824 0.01231
Cl17 -0.06849 0.02915 0.01394
Cl18 0.06405 0.02749 -0.01487
Cl19 0.06849 -0.02915 -0.01394
Cl20 -0.06405 -0.02749 0.01487
Cl21 -0.04715 0.00093 -0.08619
Cl22 0.04653 -0.00242 0.08744
Cl23 0.04715 -0.00093 0.08619
Cl24 -0.04653 0.00242 -0.08744
Cl25 -0.02102 -0.06639 -0.04759
Cl26 -0.03080 -0.00406 -0.01799
Cl27 -0.00913 -0.10098 -0.09297
Cl28 0.12903 -0.03503 -0.21130
Cl29 -0.02102 0.06639 -0.04759
Cl30 0.02102 -0.06639 0.04759
Cl31 0.12903 0.03503 -0.21130
Cl32 -0.03080 0.00406 -0.01799
Cl33 -0.06244 0.02824 0.01231
Cl34 0.06317 0.02952 -0.01575
Cl35 0.06244 -0.02824 -0.01231
Cl36 -0.06317 -0.02952 0.01575
Cl37 -0.06405 0.02749 0.01487
Cl38 0.06849 0.02915 -0.01394
Cl39 0.06405 -0.02749 -0.01487
Cl40 -0.06849 -0.02915 0.01394
Cr1 0.00117 -0.03848 -0.00281
Cr2 0.00000 0.04071 0.00000
Cr3 0.00117 0.03848 -0.00281
Cr4 0.00000 -0.04071 0.00000
Cr5 -0.00117 -0.03848 0.00281
Cr6 0.00000 0.03846 0.00000
Cr7 -0.00117 0.03848 0.00281
Cr8 0.00000 -0.03846 0.00000
Sn1 0.12565 0.06133 -0.07690
Sn2 0.12565 -0.06133 -0.07690
Sn3 -0.12565 -0.06133 0.07690
Sn4 -0.12565 0.06133 0.07690

strain yz +2%
stress -0.0065 -0.0356 -0.0244 0.8054 -0.0081 0.2633
ε∞ 2.689830 3.116671 3.103352 0.015232 -0.121486 -0.000848
Cl1 -0.00528 0.15043 -0.00269
Cl2 0.00149 -0.15109 0.00089
Cl3 0.00528 -0.15043 0.00269
Cl4 -0.00149 0.15109 -0.00089
Cl5 0.03398 -0.25395 0.21165
Cl6 -0.04321 -0.03848 0.07315
Cl7 -0.02954 -0.22960 -0.19290
Cl8 0.01737 -0.00710 0.00585
Cl9 -0.03398 0.25395 -0.21165
Cl10 -0.01399 -0.00712 -0.00666
Cl11 -0.06798 -0.19980 -0.13019
Cl12 0.04443 -0.03954 -0.07135
Cl13 -0.04756 0.05827 -0.07299
Cl14 -0.03653 -0.05037 -0.06281
Cl15 0.04756 -0.05827 0.07299
Cl16 0.03653 0.05037 0.06281
Cl17 -0.04166 0.05818 -0.07025
Cl18 -0.03701 -0.04857 -0.06121
Cl19 0.04166 -0.05818 0.07025
Cl20 0.03701 0.04857 0.06121
Cl21 -0.00602 0.15078 -0.00819
Cl22 0.00964 -0.15032 0.01042
Cl23 0.00602 -0.15078 0.00819
Cl24 -0.00964 0.15032 -0.01042
Cl25 0.06798 0.19980 0.13019
Cl26 0.01399 0.00712 0.00666
Cl27 0.02954 0.22960 0.19290
Cl28 -0.04443 0.03954 0.07135
Cl29 -0.07439 0.21815 -0.13913
Cl30 0.07439 -0.21815 0.13913
Cl31 0.04321 0.03848 -0.07315
Cl32 -0.01737 0.00710 -0.00585
Cl33 -0.04149 0.05796 -0.06970
Cl34 -0.04478 -0.05159 -0.06804
Cl35 0.04149 -0.05796 0.06970
Cl36 0.04478 0.05159 0.06804
Cl37 -0.04058 0.05539 -0.06623
Cl38 -0.03664 -0.05117 -0.06455
Cl39 0.04058 -0.05539 0.06623
Cl40 0.03664 0.05117 0.06455
Cr1 -0.02017 -0.00468 0.08692
Cr2 0.02071 -0.00040 -0.09019
Cr3 0.02204 -0.00366 -0.08890
Cr4 -0.02071 0.00040 0.09019
Cr5 -0.02204 0.00366 0.08890
Cr6 0.02226 -0.00011 -0.08647
Cr7 0.02017 0.00468 -0.08692
Cr8 -0.02226 0.00011 0.08647
Sn1 0.10165 -0.39087 -0.11269
Sn2 -0.09283 -0.39573 0.13952
Sn3 -0.10165 0.39087 0.11269
Sn4 0.09283 0.39573 -0.13952

strain yz -2%
stress -0.0065 -0.0356 -0.0244 -0.8054 -0.0081 -0.2633
ε∞ 2.689830 3.116672 3.103352 -0.015232 -0.121486 0.000848
Cl1 -0.00602 -0.15078 -0.00819
Cl2 0.00964 0.15032 0.01042
Cl3 0.00602 0.15078 0.00819
Cl4 -0.00964 -0.15032 -0.01042
Cl5 -0.02954 0.22960 -0.19290
Cl6 0.04443 0.03954 -0.07135
Cl7 0.03398 0.25395 0.21165
Cl8 -0.01399 0.00712 -0.00666
Cl9 0.02954 -0.22960 0.19290
Cl10 0.01737 0.00710 0.00585
Cl11 0.07439 0.21815 0.13913
Cl12 -0.04321 0.03848 0.07315
Cl13 0.04477 -0.05159 0.06804
Cl14 0.04149 0.05796 0.06970
Cl15 -0.04477 0.05159 -0.06804
Cl16 -0.04149 -0.05796 -0.06970
Cl17 0.03664 -0.05117 0.06455
Cl18 0.04058 0.05539 0.06623
Cl19 -0.03664 0.05117 -0.06455
Cl20 -0.04058 -0.05539 -0.06623
Cl21 -0.00528 -0.15042 -0.00269
Cl22 0.00149 0.15109 0.00089
Cl23 0.00528 0.15042 0.00269
Cl24 -0.00149 -0.15109 -0.00089
Cl25 -0.07439 -0.21815 -0.13913
Cl26 -0.01737 -0.00710 -0.00585
Cl27 -0.03398 -0.25395 -0.21165
Cl28 0.04321 -0.03848 -0.07315
Cl29 0.06798 -0.19980 0.13019
Cl30 -0.06798 0.19980 -0.13019
Cl31 -0.04443 -0.03954 0.07135
Cl32 0.01399 -0.00712 0.00666
Cl33 0.03653 -0.05037 0.06281
Cl34 0.04756 0.05827 0.07299
Cl35 -0.03653 0.05037 -0.06281
Cl36 -0.04756 -0.05827 -0.07299
Cl37 0.03701 -0.04857 0.06121
Cl38 0.04166 0.05818 0.07025
Cl39 -0.03701 0.04857 -0.06121
Cl40 -0.04166 -0.05818 -0.07025
Cr1 0.02204 0.00367 -0.08890
Cr2 -0.02072 -0.00040 0.09019
Cr3 -0.02017 0.00468 0.08691
Cr4 0.02072 0.00040 -0.09019
Cr5 0.02017 -0.00468 -0.08691
Cr6 -0.02226 -0.00011 0.08647
Cr7 -0.02204 -0.00367 0.08890
Cr8 0.02226 0.00011 -0.08647
Sn1 -0.09283 0.39573 0.13952
Sn2 0.10165 0.39087 -0.11269
Sn3 0.09283 -0.39573 -0.13952
Sn4 -0.10165 -0.39087 0.11269

strain xz +2%
stress -0.0858 0.2533 -0.2718 0.0000 0.7939 0.0000
ε∞ 2.684759 3.117597 3.101948 0.000000 -0.108498 0.000000
Cl1 0.09729 -0.00031 0.10589
Cl2 -0.09542 -0.00483 -0.10619
Cl3 -0.09729 0.00031 -0.10589
Cl4 0.09542 0.00483 0.10619
Cl5 -0.02096 0.03154 -0.01798
Cl6 -0.18732 -0.04548 0.26450
Cl7 -0.02096 -0.03154 -0.01798
Cl8 -0.15047 0.01281 -0.06561
Cl9 0.02096 -0.03154 0.01798
Cl10 -0.15047 -0.01281 -0.06561
Cl11 -0.04151 -0.07091 -0.04436
Cl12 -0.18732 0.04548 0.26450
Cl13 -0.07779 -0.04337 0.15367
Cl14 0.06582 -0.03761 -0.14782
Cl15 0.07779 0.04337 -0.15367
Cl16 -0.06582 0.03761 0.14782
Cl17 -0.06873 -0.03751 0.15958
Cl18 0.06381 -0.03858 -0.15060
Cl19 0.06873 0.03751 -0.15958
Cl20 -0.06381 0.03858 0.15060
Cl21 0.09729 0.00031 0.10589
Cl22 -0.09542 0.00483 -0.10619
Cl23 -0.09729 -0.00031 -0.10589
Cl24 0.09542 -0.00483 0.10619
Cl25 0.04151 0.07091 0.04436
Cl26 0.15047 0.01281 0.06561
Cl27 0.02096 0.03154 0.01798
Cl28 0.18732 -0.04548 -0.26450
Cl29 0.04151 -0.07091 0.04436
Cl30 -0.04151 0.07091 -0.04436
Cl31 0.18732 0.04548 -0.26450
Cl32 0.15047 -0.01281 0.06561
Cl33 -0.06582 -0.03761 0.14782
Cl34 0.07779 -0.04337 -0.15367
Cl35 0.06582 0.03761 -0.14782
Cl36 -0.07779 0.04337 0.15367
Cl37 -0.06381 -0.03858 0.15060
Cl38 0.06873 -0.03751 -0.15958
Cl39 0.06381 0.03858 -0.15060
Cl40 -0.06873 0.03751 0.15958
Cr1 0.00432 -0.03563 -0.00447
Cr2 0.00000 0.03182 0.00000
Cr3 0.00432 0.03563 -0.00447
Cr4 0.00000 -0.03182 0.00000
Cr5 -0.00432 -0.03563 0.00447
Cr6 0.00000 0.02963 0.00000
Cr7 -0.00432 0.03563 0.00447
Cr8 0.00000 -0.02963 0.00000
Sn1 0.28163 0.09710 -0.25270
Sn2 0.28163 -0.09710 -0.25270
Sn3 -0.28163 -0.09710 0.25270
Sn4 -0.28163 0.09710 0.25270

strain xz -2%
stress 0.0358 -0.2780 0.2112 0.0000 -0.7648 0.0000
ε∞ 2.695419 3.115165 3.105092 0.000000 -0.134588 0.000000
Cl1 -0.10441 0.00006 -0.11212
Cl2 0.10227 0.00470 0.11307
Cl3 0.10441 -0.00006 0.11212
Cl4 -0.10227 -0.00470 -0.11307
Cl5 0.02173 -0.03157 0.01763
Cl6 0.17598 0.04180 -0.24031
Cl7 0.02173 0.03157 0.01763
Cl8 0.16078 -0.01395 0.06481
Cl9 -0.02173 0.03157 -0.01763
Cl10 0.16078 0.01395 0.06481
Cl11 0.04202 0.07445 0.04544
Cl12 0.17598 -0.04180 -0.24031
Cl13 0.06309 0.04540 -0.14509
Cl14 -0.04955 0.04042 0.14151
Cl15 -0.06309 -0.04540 0.14509
Cl16 0.04955 -0.04042 -0.14151
Cl17 0.05137 0.03971 -0.15230
Cl18 -0.04929 0.04035 0.14244
Cl19 -0.05137 -0.03971 0.15230
Cl20 0.04929 -0.04035 -0.14244
Cl21 -0.10441 -0.00006 -0.11212
Cl22 0.10227 -0.00470 0.11307
Cl23 0.10441 0.00006 0.11212
Cl24 -0.10227 0.00470 -0.11307
Cl25 -0.04202 -0.07445 -0.04544
Cl26 -0.16078 -0.01395 -0.06481
Cl27 -0.02173 -0.03157 -0.01763
Cl28 -0.17598 0.04180 0.24031
Cl29 -0.04202 0.07445 -0.04544
Cl30 0.04202 -0.07445 0.04544
Cl31 -0.17598 -0.04180 0.24031
Cl32 -0.16078 0.01395 -0.06481
Cl33 0.04955 0.04042 -0.14151
Cl34 -0.06309 0.04540 0.14509
Cl35 -0.04955 -0.04042 0.14151
Cl36 0.06309 -0.04540 -0.14509
Cl37 0.04929 0.04035 -0.14244
Cl38 -0.05137 0.03971 0.15230
Cl39 -0.04929 -0.04035 0.14244
Cl40 0.05137 -0.03971 -0.15230
Cr1 -0.00222 0.03545 0.00242
Cr2 0.00000 -0.03351 0.00000
Cr3 -0.00222 -0.03545 0.00242
Cr4 0.00000 0.03351 0.00000
Cr5 0.00222 0.03545 -0.00242
Cr6 0.00000 -0.03051 0.00000
Cr7 0.00222 -0.03545 -0.00242
Cr8 0.00000 0.03051 0.00000
Sn1 -0.27832 -0.09682 0.23180
Sn2 -0.27832 0.09682 0.23180
Sn3 0.27832 0.09682 -0.23180
Sn4 0.27832 -0.09682 -0.23180

strain xy +2%
stress -0.0070 -0.0163 -0.0110 0.2631 -0.0065 0.5130
ε∞ 2.690087 3.116667 3.102942 0.000062 -0.121335 0.013885
Cl1 -0.00571 0.14643 -0.00295
Cl2 0.00267 -0.14454 -0.00048
Cl3 0.00571 -0.14643 0.00295
Cl4 -0.00267 0.14454 0.00048
Cl5 0.02819 -0.03431 0.02974
Cl6 0.03232 0.01814 -0.04341
Cl7 -0.02770 -0.03572 -0.03008
Cl8 0.06500 -0.03034 0.01411
Cl9 -0.02819 0.03431 -0.02974
Cl10 -0.06328 -0.03162 -0.01454
Cl11 -0.06705 -0.12793 -0.06955
Cl12 -0.02944 0.01601 0.04291
Cl13 -0.08015 0.10695 -0.04687
Cl14 -0.06377 -0.10101 -0.03765
Cl15 0.08015 -0.10695 0.04687
Cl16 0.06377 0.10101 0.03765
Cl17 -0.08076 0.11065 -0.04091
Cl18 -0.06636 -0.10758 -0.03785
Cl19 0.08076 -0.11065 0.04091
Cl20 0.06636 0.10758 0.03785
Cl21 -0.00654 0.14704 -0.00555
Cl22 0.00885 -0.14413 0.00908
Cl23 0.00654 -0.14704 0.00555
Cl24 -0.00885 0.14413 -0.00908
Cl25 0.06705 0.12793 0.06955
Cl26 0.06328 0.03162 0.01454
Cl27 0.02770 0.03572 0.03008
Cl28 0.02944 -0.01601 -0.04291
Cl29 -0.06647 0.13438 -0.07454
Cl30 0.06647 -0.13438 0.07454
Cl31 -0.03232 -0.01814 0.04341
Cl32 -0.06500 0.03034 -0.01411
Cl33 -0.06944 0.10542 -0.04379
Cl34 -0.07625 -0.10329 -0.04330
Cl35 0.06944 -0.10542 0.04379
Cl36 0.07625 0.10329 0.04330
Cl37 -0.07224 0.11185 -0.04197
Cl38 -0.07414 -0.10668 -0.03590
Cl39 0.07224 -0.11185 0.04197
Cl40 0.07414 0.10668 0.03590
Cr1 0.00361 -0.00502 -0.00819
Cr2 0.00105 -0.00285 0.00972
Cr3 -0.00149 -0.00834 0.00686
Cr4 -0.00105 0.00285 -0.00972
Cr5 0.00149 0.00834 -0.00686
Cr6 0.00286 -0.00205 0.00157
Cr7 -0.00361 0.00502 0.00819
Cr8 -0.00286 0.00205 -0.00157
Sn1 0.06133 -0.15907 0.10142
Sn2 -0.06347 -0.15115 -0.09580
Sn3 -0.06133 0.15907 -0.10142
Sn4 0.06347 0.15115 0.09580

strain xy -2%
stress -0.0070 -0.0163 -0.0110 -0.2631 -0.0065 -0.5130
ε∞ 2.690087 3.116666 3.102941 -0.000062 -0.121335 -0.013885
Cl1 -0.00654 -0.14704 -0.00555
Cl2 0.00885 0.14413 0.00908
Cl3 0.00654 0.14704 0.00555
Cl4 -0.00885 -0.14413 -0.00908
Cl5 -0.02770 0.03572 -0.03008
Cl6 -0.02944 -0.01601 0.04291
Cl7 0.02819 0.03431 0.02974
Cl8 -0.06328 0.03162 -0.01454
Cl9 0.02770 -0.03572 0.03008
Cl10 0.06500 0.03034 0.01411
Cl11 0.06647 0.13438 0.07454
Cl12 0.03232 -0.01814 -0.04341
Cl13 0.07625 -0.10329 0.04330
Cl14 0.06944 0.10542 0.04379
Cl15 -0.07625 0.10329 -0.04330
Cl16 -0.06944 -0.10542 -0.04379
Cl17 0.07414 -0.10668 0.03590
Cl18 0.07224 0.11185 0.04196
Cl19 -0.07414 0.10668 -0.03590
Cl20 -0.07224 -0.11185 -0.04196
Cl21 -0.00571 -0.14643 -0.00295
Cl22 0.00267 0.14454 -0.00048
Cl23 0.00571 0.14643 0.00295
Cl24 -0.00267 -0.14454 0.00048
Cl25 -0.06647 -0.13438 -0.07454
Cl26 -0.06500 -0.03034 -0.01411
Cl27 -0.02819 -0.03431 -0.02974
Cl28 -0.03232 0.01814 0.04341
Cl29 0.06705 -0.12793 0.06955
Cl30 -0.06705 0.12793 -0.06955
Cl31 0.02944 0.01601 -0.04291
Cl32 0.06328 -0.03162 0.01454
Cl33 0.06377 -0.10101 0.03765
Cl34 0.08015 0.10695 0.04688
Cl35 -0.06377 0.10101 -0.03765
Cl36 -0.08015 -0.10695 -0.04688
Cl37 0.06636 -0.10758 0.03785
Cl38 0.08076 0.11065 0.04091
Cl39 -0.06636 0.10758 -0.03785
Cl40 -0.08076 -0.11065 -0.04091
Cr1 -0.00149 0.00834 0.00686
Cr2 -0.00105 -0.00285 -0.00972
Cr3 0.00361 0.00502 -0.00819
Cr4 0.00105 0.00285 0.00972
Cr5 -0.00361 -0.00502 0.00819
Cr6 -0.00286 -0.00205 -0.00157
Cr7 0.00149 -0.00834 -0.00686
Cr8 0.00286 0.00205 0.00157
Sn1 -0.06347 0.15115 -0.09580
Sn2 0.06133 0.15907 0.10142
Sn3 0.06347 -0.15115 0.09580
Sn4 -0.06133 -0.15907 -0.10142
```

For the strain xx, ε∞ xx has the slope (2.683624 − 2.696075)/0.02 = -0.6225. The slope of the inverse is −ε∞⁻¹ (slope) ε∞⁻¹. Here and for the indices, ε∞ is the unstrained one of the permittivity's run, from a mesh of 2×2×2, whose xx, yy, zz, yz, xz and xy are 2.6895, 3.1159, 3.1025, 0.0000, -0.1214, 0.0000. With the light's pairs xx, yy, zz, yz, xz and xy as rows and the strains as columns, and averaged over the symmetry, p with the atoms held is:

```
 0.088   0.138   0.143   0.000   0.030   0.000
 0.139  -0.017   0.144   0.000  -0.006   0.000
 0.142   0.139  -0.009   0.000   0.002   0.000
 0.000   0.000   0.000  -0.079   0.000  -0.004
 0.025   0.002   0.002   0.000  -0.077   0.000
 0.000   0.000   0.000   0.002   0.000  -0.083
```

The strain's forces shift the atoms by the inverse of the force constants times those forces, and the Raman tensors turn the shifts into a further change of ε∞, 4π/V times their product. That adds:

```
0.368  0.122  0.159  0.000  0.022  0.000
0.101  0.183  0.089  0.000  0.007  0.000
0.124  0.097  0.183  0.000  0.009  0.000
0.000  0.000  0.000  0.054  0.000  0.015
0.034  0.016  0.010  0.000  0.074  0.000
0.000  0.000  0.000  0.013  0.000  0.060
```

So the whole tensor is:

```
 0.456   0.260   0.302   0.000   0.052   0.000
 0.239   0.166   0.234   0.000   0.001   0.000
 0.265   0.236   0.174   0.000   0.011   0.000
 0.000   0.000   0.000  -0.025   0.000   0.012
 0.059   0.018   0.012   0.000  -0.003   0.000
 0.000   0.000   0.000   0.015   0.000  -0.023
```

The strain zz was repeated from a mesh of 3×2×2, which returned these values of ε∞ for its two senses:

```
2.679637 3.104749 3.103959 0.000000 -0.121144 0.000000
2.700266 3.132706 3.102188 0.000000 -0.121613 0.000000
```

Its largest entry is p₁₁ = 0.456. The entries with the atoms held miss the crystal's symmetry by up to 0.0000, the tests of the frequencies move the ions' part by up to 0.0006, and an error of 0% in every Raman tensor, half of the largest change that the finer mesh made in a tensor's square, by up to 0.0004. That repeat moves its column by up to 0.0003. In quadrature, and rounded up, that is ±0.001. The cutoff and the size of the strains weren't tested.

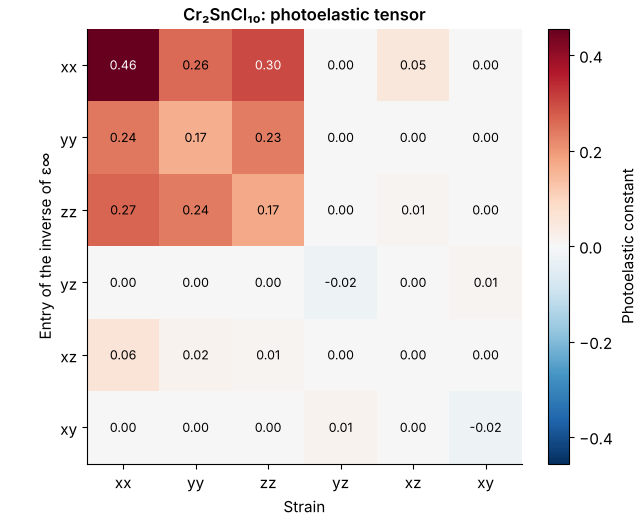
The photoelastic constants of polymorph S2 of Cr2SnCl10, with the atoms free: the change of each entry of the inverse of ε∞ for each strain.

The same stresses and forces give the elastic constants in GPa, with the atoms free:

```
16.7   3.4   6.8   0.0   1.1   0.0
 3.4  37.2  10.3   0.0  -2.1   0.0
 6.8  10.3  33.7   0.0  -6.0   0.0
 0.0   0.0   0.0  12.6   0.0  -2.6
 1.1  -2.1  -6.0   0.0   4.7   0.0
 0.0   0.0   0.0  -2.6   0.0   3.1
```

Their inverse gives the strains for a pressure of 1 GPa as -4.7333, -1.8724, -1.7988, 0.0000, -2.0167, 0.0000%. Through p, ε∞ then changes by 0.23630, 0.18117 and 0.19374 along x, y and z, and over 2n that is 0.07205, 0.05132 and 0.05500 in the index for each GPa.

Sound bends light in proportion to n⁶p²/ρv³. The density ρ is 2612 kg/m³, and the speed v of a compression along each axis, taken as √(C/ρ) with that axis's own constant, is 2531, 3776 and 3592 m/s. With the light's polarisation as rows and the sound's direction as columns, the figures in 10⁻¹⁵ s³/kg are:

```
95.44   9.34  14.69
40.93   5.95  13.64
49.64  11.81   7.46
```

That leaves out the coupling to shear waves along an axis of low symmetry.

The error bars are numerical, and rounded up. They leave out the functional's own error, which is usually the larger, and all effects of temperature.

```
Our DFT code, r²SCAN+rVV10+U with spin, the stress and forces of a strained cell: 52 atoms (C2/c at rest), 3×3×3 k-points, 500 eV, 13 s (median of 12 runs) on one NVIDIA GB200 GPU
Our DFT code, HSE06 with spin, ε∞ of a strained cell: 52 atoms (C2/c at rest), 2×2×2 k-points, 500 eV, 7.1 min (median of 12 runs) on one NVIDIA GB200 GPU
Our DFT code, HSE06 with spin, ε∞ of a strained cell, from a finer mesh: 52 atoms (C2/c at rest), 3×2×2 k-points, 500 eV, 10.0 min (median of 2 runs) on one NVIDIA GB200 GPU
```
